# The orderings of LiErAlPbBr9 on framework F1

The nominal charges in LiErAlPbBr9 are Li +1, Er +3, Al +3, Pb +2 and Br -1. This lists ways in which its elements can be arranged on one framework, each relaxed, atoms and cell together. These energies come from a learned interatomic potential, not from DFT, and are for static structures at zero pressure.

Framework F1 was taken from state S1. In its cell of 52 atoms, Li and Pb share sites, which gives 70 arrangements. With the shared sites taken as alike it has space group P1, and 2 symmetry operations map the cell on itself. Symmetry leaves 38 distinct ones, and all were relaxed. In 2 the atoms left the framework as they relaxed.

The mean cell, in Å and degrees: a 10.198, b 10.191, c 16.257, α 78.6, β 85.7, γ 92.7
Its other atoms, in fractional coordinates:
Er 0.754 0.615 0.490
Er 0.065 0.752 0.606
Er 0.256 0.114 0.492
Er 0.566 0.253 0.605
Al 0.989 0.552 0.093
Al 0.006 0.236 0.868
Al 0.490 0.050 0.094
Al 0.500 0.731 0.870
Br 0.411 0.442 0.212
Br 0.421 0.570 0.985
Br 0.228 0.277 0.866
Br 0.091 0.805 0.758
Br 0.061 0.608 0.216
Br 0.997 0.021 0.545
Br 0.181 0.372 0.434
Br 0.016 0.705 0.441
Br 0.818 0.353 0.536
Br 0.869 0.245 0.308
Br 0.799 0.674 0.643
Br 0.909 0.433 0.874
Br 0.768 0.508 0.104
Br 0.146 0.505 0.652
Br 0.714 0.570 0.331
Br 0.949 0.158 0.751
Br 0.086 0.351 0.084
Br 0.070 0.720 0.988
Br 0.902 0.940 0.211
Br 0.924 0.072 0.981
Br 0.724 0.770 0.867
Br 0.593 0.310 0.757
Br 0.560 0.106 0.217
Br 0.496 0.521 0.544
Br 0.677 0.873 0.433
Br 0.517 0.204 0.442
Br 0.317 0.852 0.538
Br 0.374 0.748 0.306
Br 0.302 0.172 0.645
Br 0.406 0.930 0.877
Br 0.268 0.007 0.104
Br 0.648 0.006 0.657
Br 0.216 0.065 0.334
Br 0.441 0.654 0.754
Br 0.590 0.850 0.086
Br 0.572 0.218 0.988
The shared sites:
1 0.149 0.329 0.271
2 0.440 0.499 0.365
3 0.829 0.196 0.150
4 0.181 0.558 0.806
5 0.644 0.829 0.272
6 0.935 0.991 0.366
7 0.337 0.698 0.147
8 0.687 0.060 0.814

Each line gives the elements on the shared sites in that order, the space group before relaxing if it isn't P1, the number of arrangements that symmetry makes the same as this one, the relaxed volume in Å³/atom, and the energy in meV per atom above the lowest state of LiErAlPbBr9 that the search found. 

Li Pb Li Li Li Pb Pb Pb, ×2, 31.58, +10.9
Pb Pb Li Li Pb Li Pb Li, ×2, 31.73, +25.6, left the framework
Li Pb Pb Li Pb Li Pb Li, ×2, 31.70, +21.7
Pb Pb Li Li Pb Pb Li Li, ×1, 31.70, +21.2, left the framework
Pb Pb Pb Li Li Li Li Pb, ×2, 31.62, +15.5
Li Li Li Li Pb Pb Pb Pb, ×2, 31.68, +14.5
Li Pb Pb Pb Pb Li Li Li, ×2, 31.63, +15.9
Li Li Li Pb Pb Li Pb Pb, ×2, 31.47, +7.9
Li Pb Li Pb Li Pb Li Pb, ×1, 31.79, +9.4
Pb Pb Li Pb Pb Li Li Li, ×2, 32.02, +22.0
Li Pb Li Pb Li Li Pb Pb, ×2, 31.39, +9.1
Li Pb Li Pb Li Pb Pb Li, ×2, 31.55, +12.9
Li Li Pb Pb Li Li Pb Pb, ×1, 31.02, 0.0
Pb Li Li Pb Li Li Pb Pb, ×2, 31.52, +9.3
Li Pb Pb Li Pb Li Li Pb, ×2, 31.58, +16.2
Pb Pb Li Li Pb Li Li Pb, ×2, 31.97, +22.5
Pb Li Pb Li Pb Li Pb Li, ×1, 31.50, +23.5
Pb Pb Pb Li Li Li Pb Li, ×2, 31.79, +21.7
Li Pb Pb Pb Li Li Pb Li, ×2, 31.35, +7.3
Pb Pb Li Pb Li Li Pb Li, ×2, 31.71, +17.4
Pb Li Li Pb Pb Li Pb Li, ×2, 31.60, +15.9
Li Pb Li Pb Pb Li Li Pb, ×2, 31.94, +12.9
Li Pb Li Li Pb Pb Li Pb, ×2, 31.99, +21.6
Pb Li Pb Li Li Li Pb Pb, ×2, 31.38, +10.0
Li Pb Li Li Pb Li Pb Pb, ×2, 31.66, +15.9
Pb Pb Li Li Li Pb Pb Li, ×2, 32.10, +28.3
Li Pb Pb Li Li Pb Pb Li, ×1, 31.77, +15.3
Li Pb Pb Li Li Li Pb Pb, ×2, 31.31, +7.3
Pb Pb Li Li Li Li Pb Pb, ×2, 31.74, +17.1
Li Pb Li Li Pb Pb Pb Li, ×2, 32.19, +27.6
Pb Pb Pb Li Pb Li Li Li, ×2, 31.85, +30.1
Pb Li Li Li Pb Li Pb Pb, ×2, 31.66, +15.0
Pb Pb Li Li Li Pb Li Pb, ×2, 31.99, +20.5
Li Li Pb Li Pb Li Pb Pb, ×2, 31.34, +9.7
Pb Pb Li Pb Li Li Li Pb, ×2, 31.93, +12.9
Li Pb Pb Pb Li Li Li Pb, ×2, 31.41, +4.8
Li Pb Li Pb Pb Li Pb Li, ×2, 31.63, +16.3
Pb Li Li Pb Pb Li Li Pb, ×1, 31.84, +13.6

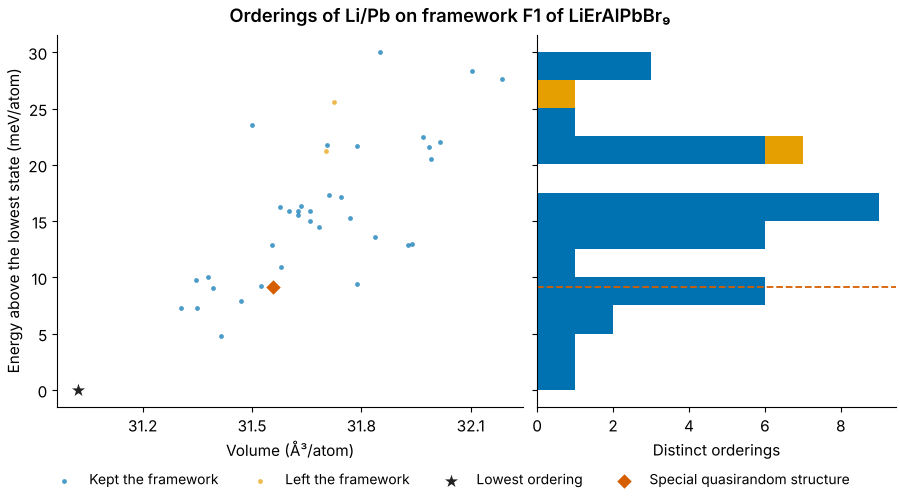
The 38 distinct orderings of Li/Pb in the 52-atom cell of framework F1 lie from 0.0 to +30.1 meV/atom once relaxed. The special quasirandom structure lies at +9.2. The mean over all arrangements is +15.9. In 2 the atoms left the framework.
